# Polymorphs under pressure: Sr2SnB12O21, polymorph F1

DFT here is VASP in r²SCAN+rVV10.

The nominal charges in Sr2SnB12O21 are Sr +2, Sn +2, B +3 and O -2.

## The polymorphs of Sr2SnB12O21 under pressure

Pressure favours the denser polymorph, since its free energy rises at a rate equal to its volume. All are counted from F1, which has the lowest free energy at 300 K among those calculated in DFT, though it need not have the lowest static energy. To first order, one that lies ΔF above it and differs in volume by ΔV overtakes it at P = −ΔF/ΔV, where one GPa times one Å³ is 6.2415 meV. The static energy ΔE gives a second estimate, without vibrations or the orderings' entropy.

No new runs are needed for this. A static energy is that of the polymorph's lowest state, as it was relaxed for the ranking in r²SCAN+rVV10, with no spin–orbit coupling, and a volume is the mean over its states by their shares at 300 K. The free energies are those of the polymorphs' ranking, which adds the learned potential's harmonic vibrations and the orderings' entropy to DFT's energies. A relaxation settles a volume only roughly, so a ΔV within a chosen 0.5%, here 0.042 Å³/atom, is taken to leave the crossing unresolved.

| polymorph | volume (Å³/atom) | ΔV (Å³/atom) | ΔF at 300 K (meV/atom) | static ΔE (meV/atom) | crossing at 300 K (GPa) | static crossing (GPa) |
| --- | --- | --- | --- | --- | --- | --- |
| F1 | 8.418 | 0.000 | 0.00 | 0.00 | — | — |
| S5 | 9.863 | +1.445 | +25.21 | +27.58 | none | none |
| S132 | 8.688 | +0.270 | +36.17 | +39.00 | none | none |

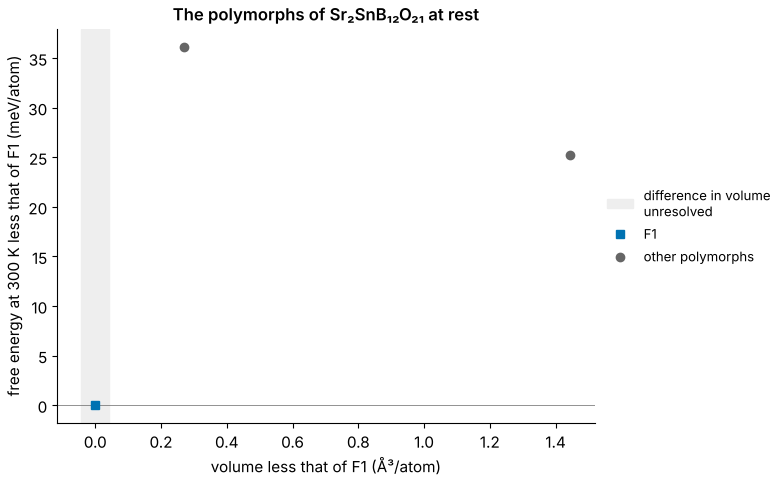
Each polymorph's free energy at 300 K against its static volume, both counted from those of F1. Pressure favours the points to the left.

First order neglects that two polymorphs may compress differently, so it holds only at a pressure that is small beside the bulk modulus. That of F1 is 167.9 GPa, and the order is followed to a fifth of it, 33.6 GPa. No polymorph that is more than 0.5% denser overtakes F1 at 300 K up to 33.6 GPa.

### How far to trust it

The thermal terms are the learned potential's and harmonic, which is poor for a polymorph with soft modes, and nothing here measures their error. The volumes are static ones at rest, so thermal expansion is left out. Only polymorphs that were calculated in DFT are compared, so a denser one that is high at rest would be missed, and so would decomposition into other compounds.
